# Thermal expansion and heat capacity: Dy3Au4F13, polymorph S1

The nominal charges in Dy3Au4F13 are Dy +3, Au +1 and F -1.

The phonons here are calculated in the learned interatomic potential that was used for the structure search.

A harmonic crystal doesn't expand. A real one does because its frequencies change with strain, so that straining it can lower the phonons' free energy at the cost of some elastic energy. Two routes are taken. The first expands to first order about the static structure, which gives every direction. The second finds the least of the free energy over several volumes, which also gives the bulk modulus against temperature, but it keeps the static shape of the cell at each volume. Neither includes the change of frequency that the phonons' own amplitudes bring.

## Polymorph S1

The structure (Pm, 40 atoms) was taken from DFT and relaxed again in the learned potential, since phonons need a structure at rest in the forces that are used. Its volume went from 13.395 to 13.607 Å³ per atom, a change of 1.6%, and the furthest that an atom moved within the cell was 0.151 Å. The conventional cell is then a = 4.314, b = 6.690 and c = 18.979 Å, with α = 90.0°, β = 96.5° and γ = 90.0°.

The force constants come from moving each of the 40 atoms of the primitive cell by ±0.02 Å along three axes, in a supercell of 3240 atoms whose shortest repeat is 37.5 Å. On a mesh of 14×10×4 wave vectors, which avoids Γ, the frequencies reach 18.71 THz and average 7.29 THz. As interpolated, the lowest is imaginary, at 0.34i THz, and the 0.04% of the modes that are imaginary or under 0.1 THz are left out of every sum.

The softest interpolated modes were calculated again in supercells that hold their wave vectors, which are given in the conventional cell's reciprocal axes.

| q | Atoms in the supercell | Lowest mode as interpolated (THz) | Calculated directly (THz) |
| --- | --- | --- | --- |
| (1/2, 0, 1/2) | 80 | 0.43i | 0.45i |

The mesh's modes are spread as follows, per atom of the crystal. Each mode is divided among the elements by their shares of its kinetic energy.

| Frequency (THz) | All | F | Dy | Au |
| --- | --- | --- | --- | --- |
| 0.00 to 0.62 | 0.0111 | 0.0006 | 0.0010 | 0.0095 |
| 0.62 to 1.25 | 0.0995 | 0.0037 | 0.0058 | 0.0900 |
| 1.25 to 1.87 | 0.1292 | 0.0169 | 0.0157 | 0.0966 |
| 1.87 to 2.50 | 0.1735 | 0.0265 | 0.0330 | 0.1140 |
| 2.50 to 3.12 | 0.2146 | 0.0595 | 0.0663 | 0.0887 |
| 3.12 to 3.74 | 0.1639 | 0.0336 | 0.0713 | 0.0591 |
| 3.74 to 4.37 | 0.1652 | 0.0563 | 0.0660 | 0.0429 |
| 4.37 to 4.99 | 0.1463 | 0.0769 | 0.0428 | 0.0266 |
| 4.99 to 5.61 | 0.1823 | 0.1083 | 0.0442 | 0.0299 |
| 5.61 to 6.24 | 0.1566 | 0.1044 | 0.0431 | 0.0091 |
| 6.24 to 6.86 | 0.1093 | 0.0928 | 0.0147 | 0.0018 |
| 6.86 to 7.49 | 0.1482 | 0.1352 | 0.0087 | 0.0044 |
| 7.49 to 8.11 | 0.1767 | 0.1624 | 0.0089 | 0.0055 |
| 8.11 to 8.73 | 0.1407 | 0.1318 | 0.0066 | 0.0023 |
| 8.73 to 9.36 | 0.1049 | 0.1004 | 0.0037 | 0.0007 |
| 9.36 to 9.98 | 0.1223 | 0.1170 | 0.0042 | 0.0012 |
| 9.98 to 10.60 | 0.1139 | 0.1102 | 0.0036 | 0.0002 |
| 10.60 to 11.23 | 0.1082 | 0.1051 | 0.0029 | 0.0001 |
| 11.23 to 11.85 | 0.0514 | 0.0505 | 0.0009 | 0.0000 |
| 11.85 to 12.48 | 0.0429 | 0.0420 | 0.0008 | 0.0000 |
| 12.48 to 13.10 | 0.0529 | 0.0518 | 0.0012 | 0.0000 |
| 13.10 to 13.72 | 0.0435 | 0.0424 | 0.0011 | 0.0000 |
| 13.72 to 14.35 | 0.0314 | 0.0304 | 0.0009 | 0.0001 |
| 14.35 to 14.97 | 0.0446 | 0.0433 | 0.0012 | 0.0002 |
| 14.97 to 15.59 | 0.0596 | 0.0583 | 0.0010 | 0.0003 |
| 15.59 to 16.22 | 0.0466 | 0.0456 | 0.0002 | 0.0008 |
| 16.22 to 16.84 | 0.0291 | 0.0261 | 0.0000 | 0.0030 |
| 16.84 to 17.47 | 0.0307 | 0.0261 | 0.0001 | 0.0045 |
| 17.47 to 18.09 | 0.0357 | 0.0354 | 0.0001 | 0.0003 |
| 18.09 to 18.71 | 0.0643 | 0.0567 | 0.0001 | 0.0074 |

### Heat capacity and entropy

With x = hν/kT, a mode adds k·x²eˣ/(eˣ − 1)² to the heat capacity, k[x/(eˣ − 1) − ln(1 − e⁻ˣ)] to the entropy, and hν/2 + kT ln(1 − e⁻ˣ) to the free energy. These are averaged over the mesh, and given per atom. The mean square frequency is 73.68 THz², which corresponds to a Debye temperature of (h/k)·√(5⟨ν²⟩/3) = 532 K.

| T (K) | Free energy (meV) | Energy (meV) | Entropy (k) | Cv (k) | Cv (J/(g K)) |
| --- | --- | --- | --- | --- | --- |
| 0 | 45.25 | 45.25 | 0.0000 | 0.0000 | 0.0000 |
| 30 | 45.12 | 45.54 | 0.1633 | 0.3267 | 0.0357 |
| 40 | 44.93 | 45.90 | 0.2818 | 0.5063 | 0.0553 |
| 50 | 44.63 | 46.41 | 0.4140 | 0.6844 | 0.0748 |
| 75 | 43.36 | 48.34 | 0.7716 | 1.0981 | 0.1200 |
| 100 | 41.30 | 51.10 | 1.1371 | 1.4482 | 0.1582 |
| 125 | 38.47 | 54.54 | 1.4918 | 1.7316 | 0.1891 |
| 150 | 34.89 | 58.52 | 1.8283 | 1.9568 | 0.2137 |
| 200 | 25.66 | 67.69 | 2.4384 | 2.2757 | 0.2486 |
| 250 | 13.99 | 77.96 | 2.9696 | 2.4777 | 0.2707 |
| 300 | 0.17 | 88.94 | 3.4338 | 2.6099 | 0.2851 |
| 350 | −15.52 | 100.39 | 3.8433 | 2.6994 | 0.2949 |
| 400 | −32.88 | 112.16 | 4.2081 | 2.7621 | 0.3017 |
| 450 | −51.73 | 124.17 | 4.5361 | 2.8075 | 0.3067 |
| 500 | −71.93 | 136.34 | 4.8338 | 2.8413 | 0.3104 |
| 600 | −115.90 | 161.04 | 5.3562 | 2.8870 | 0.3154 |
| 700 | −164.03 | 186.05 | 5.8035 | 2.9155 | 0.3185 |
| 800 | −215.76 | 211.26 | 6.1942 | 2.9345 | 0.3205 |
| 900 | −270.66 | 236.61 | 6.5406 | 2.9477 | 0.3220 |
| 1000 | −328.38 | 262.05 | 6.8517 | 2.9572 | 0.3230 |

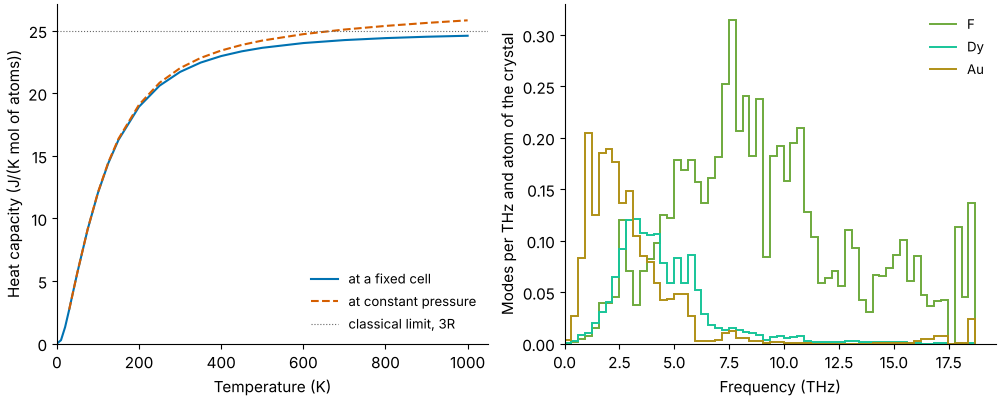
The lattice's heat capacity in S1 (left), and the density of the phonons from which it comes, divided among the elements by their shares of each mode's kinetic energy (right).

### Stiffness

The cell was strained by ±0.6% in each of the six Voigt directions, with shears as engineering strains, and its atoms were relaxed each time. x, y and z are the Cartesian axes in which the conventional cell's unit vectors are a = (1.000, 0.000, 0.000), b = (0.000, 1.000, 0.000), c = (−0.113, 0.000, 0.994). Stresses are in GPa, and positive in tension.

| Strain | xx | yy | zz | yz | xz | xy | Energy (meV/atom) | Largest shift (Å) |
| --- | --- | --- | --- | --- | --- | --- | --- | --- |
| +xx | 0.816 | 0.327 | 0.385 | 0.000 | 0.000 | 0.000 | 0.210 | 0.014 |
| −xx | −0.866 | −0.351 | −0.401 | 0.000 | 0.000 | 0.000 | 0.218 | 0.014 |
| +yy | 0.329 | 1.057 | 0.359 | 0.000 | 0.000 | 0.000 | 0.271 | 0.013 |
| −yy | −0.350 | −1.105 | −0.383 | 0.000 | 0.000 | 0.000 | 0.279 | 0.013 |
| +zz | 0.384 | 0.363 | 0.775 | 0.000 | 0.000 | 0.000 | 0.201 | 0.016 |
| −zz | −0.402 | −0.379 | −0.812 | 0.000 | 0.000 | 0.000 | 0.208 | 0.016 |
| +yz | −0.001 | −0.003 | −0.002 | 0.166 | 0.000 | 0.000 | 0.045 | 0.019 |
| −yz | −0.001 | −0.003 | −0.002 | −0.166 | 0.000 | 0.000 | 0.045 | 0.019 |
| +xz | −0.002 | −0.003 | −0.003 | 0.000 | 0.150 | 0.000 | 0.041 | 0.034 |
| −xz | −0.002 | −0.003 | −0.003 | 0.000 | −0.150 | 0.000 | 0.041 | 0.034 |
| +xy | −0.003 | −0.002 | −0.002 | 0.000 | 0.000 | 0.319 | 0.083 | 0.009 |
| −xy | −0.003 | −0.002 | −0.002 | 0.000 | 0.000 | −0.319 | 0.083 | 0.009 |

Each column of the stiffness is the difference between two such stresses over 0.012. So C₁₁ = (0.816 − (−0.866))/0.012 = 140.2 GPa. Making the matrix symmetric and giving it the relaxed structure's symmetry changes no entry by more than 0.1 GPa.

| C (GPa) | xx | yy | zz | yz | xz | xy |
| --- | --- | --- | --- | --- | --- | --- |
| xx | 140.2 | 56.5 | 65.5 | 0.0 | 0.0 | 0.0 |
| yy | 56.5 | 180.1 | 61.9 | 0.0 | 0.0 | 0.0 |
| zz | 65.5 | 61.9 | 132.2 | 0.0 | 0.0 | 0.0 |
| yz | 0.0 | 0.0 | 0.0 | 27.6 | 0.0 | 0.0 |
| xz | 0.0 | 0.0 | 0.0 | 0.0 | 25.0 | 0.0 |
| xy | 0.0 | 0.0 | 0.0 | 0.0 | 0.0 | 53.1 |

Its least eigenvalue is 25.0 GPa, so it resists every strain. Its inverse is the compliance S, and one over the sum of S's upper left nine entries is the static bulk modulus under even pressure, 90.2 GPa.

### Grüneisen parameters

The force constants were calculated again in each of the twelve strained cells. A mode with eigenvector e and angular frequency ω then has γᵢ = −⟨e|∂D/∂εᵢ|e⟩/(2ω²) = −∂ln ω/∂εᵢ, where D is the dynamical matrix, and its volume parameter is the mean of γ along x, y and z. The optical modes at Γ are these. Each tensor is given the relaxed structure's symmetry, since a supercell can have less. Modes within 0.005 THz share their mean. No separate long-range electric term is added to the phonons, so the splitting of longitudinal from transverse optical modes is missing at Γ and rough near it.

| Mode | THz | Mostly | γ xx | γ yy | γ zz | γ volume |
| --- | --- | --- | --- | --- | --- | --- |
| 4 | 0.68 | Au 62% | 0.59 | 3.35 | 1.16 | 1.70 |
| 5 | 0.69 | Au 68% | 1.23 | 4.50 | 4.43 | 3.39 |
| 6 | 1.11 | Au 46% | 2.89 | 0.00 | 1.94 | 1.61 |
| 7 | 1.19 | Au 99% | −3.56 | −1.14 | −3.31 | −2.67 |
| 8 | 1.26 | Au 39% | 0.51 | 1.88 | 1.52 | 1.30 |
| 9 | 1.63 | Au 72% | 1.81 | 1.85 | 4.36 | 2.67 |
| 10 | 1.68 | Au 92% | 1.39 | 1.67 | 2.67 | 1.91 |
| 11 | 1.82 | Au 100% | 10.18 | 6.85 | 4.73 | 7.25 |
| 12 | 1.84 | Au 63% | 1.75 | 0.05 | 2.18 | 1.33 |
| 13 | 1.86 | Au 98% | 3.23 | 2.60 | 1.15 | 2.33 |
| 14 | 1.87 | Au 80% | 1.13 | 0.75 | 1.14 | 1.01 |
| 15 | 2.07 | Au 49% | 0.15 | 2.78 | 1.33 | 1.42 |
| 16 | 2.25 | Au 60% | 1.40 | 1.24 | 2.01 | 1.55 |
| 17 | 2.31 | Au 90% | 0.43 | 1.55 | 3.23 | 1.74 |
| 18 | 2.35 | Dy 56% | 2.51 | 0.26 | 1.28 | 1.35 |
| 19 | 2.53 | Au 93% | 2.83 | 1.24 | 1.01 | 1.70 |
| 20 | 2.53 | Au 89% | 2.83 | 1.24 | 1.01 | 1.70 |
| 21 | 2.60 | Dy 76% | 2.26 | −0.66 | 1.62 | 1.07 |
| 22 | 2.71 | F 49% | 0.40 | 2.89 | 0.45 | 1.25 |
| 23 | 2.72 | Au 86% | 3.12 | 1.30 | 0.72 | 1.71 |
| 24 | 2.80 | F 57% | 0.81 | 1.07 | −0.30 | 0.53 |
| 25 | 2.84 | F 83% | 0.58 | 0.79 | −0.68 | 0.23 |
| 26 | 2.99 | Dy 46% | 1.31 | 1.51 | 1.50 | 1.44 |
| 27 | 3.07 | Au 87% | 4.35 | 3.02 | 0.71 | 2.69 |
| 28 | 3.07 | Dy 61% | 0.63 | 0.67 | 1.52 | 0.94 |
| 29 | 3.13 | Dy 87% | 0.13 | 0.52 | 1.54 | 0.73 |
| 30 | 3.47 | Dy 49% | −0.29 | 1.24 | 0.60 | 0.52 |
| 31 | 3.56 | Dy 63% | 0.89 | 1.10 | 1.52 | 1.17 |
| 32 | 3.70 | F 86% | −0.50 | −1.54 | 0.53 | −0.50 |
| 33 | 3.71 | Dy 87% | −0.76 | 0.82 | 1.55 | 0.54 |
| 34 | 3.77 | F 65% | −0.06 | −0.29 | 0.18 | −0.06 |
| 35 | 3.96 | F 51% | 2.06 | 0.57 | 0.93 | 1.18 |
| 36 | 3.99 | Au 97% | 3.90 | 1.61 | 0.89 | 2.13 |
| 37 | 4.14 | Au 47% | 2.11 | 1.08 | 1.48 | 1.56 |
| 38 | 4.24 | Dy 65% | 1.55 | 0.79 | 1.37 | 1.24 |
| 39 | 4.25 | Au 36% | 2.16 | 0.90 | 1.45 | 1.50 |
| 40 | 4.42 | F 61% | −0.35 | −0.15 | −0.20 | −0.23 |
| 41 | 4.53 | Au 99% | 1.91 | 1.73 | 3.17 | 2.27 |
| 42 | 4.83 | Au 95% | 4.20 | 2.33 | 0.89 | 2.48 |
| 43 | 4.89 | F 54% | 1.23 | 0.69 | 2.24 | 1.39 |
| 44 | 4.96 | F 91% | 0.54 | 0.61 | 1.38 | 0.84 |
| 45 | 5.01 | F 93% | 0.20 | 0.25 | 0.42 | 0.29 |
| 46 | 5.14 | F 79% | 0.55 | 0.85 | 0.67 | 0.69 |
| 47 | 5.27 | Dy 55% | 0.92 | 0.75 | 2.56 | 1.41 |
| 48 | 5.33 | Au 80% | 1.28 | 1.55 | 3.25 | 2.03 |
| 49 | 5.57 | F 88% | 2.75 | 1.23 | 4.66 | 2.88 |
| 50 | 5.68 | F 81% | −0.14 | 0.96 | −0.70 | 0.04 |
| 51 | 5.69 | F 62% | 1.84 | 0.85 | 3.48 | 2.05 |
| 52 | 5.73 | F 84% | 0.22 | 0.66 | 0.11 | 0.33 |
| 53 | 5.77 | Dy 76% | 0.36 | 0.07 | 2.28 | 0.90 |
| 54 | 5.88 | F 93% | 0.12 | 1.30 | 1.06 | 0.83 |
| 55 | 5.89 | F 68% | −0.11 | 1.41 | −0.01 | 0.43 |
| 56 | 6.03 | F 86% | −0.03 | 1.13 | 0.62 | 0.57 |
| 57 | 6.23 | F 95% | 4.94 | 0.88 | 0.67 | 2.16 |
| 58 | 6.33 | F 85% | 0.03 | 1.05 | 0.45 | 0.51 |
| 59 | 6.44 | F 75% | 0.25 | 1.36 | 0.49 | 0.70 |
| 60 | 6.48 | F 68% | −0.14 | 1.44 | 0.53 | 0.61 |
| 61 | 6.51 | F 89% | 3.20 | 1.01 | 1.39 | 1.87 |
| 62 | 6.55 | F 90% | 3.23 | 1.00 | 1.30 | 1.84 |
| 63 | 6.69 | F 79% | 0.31 | 1.09 | 0.81 | 0.74 |
| 64 | 6.72 | F 92% | 3.29 | 1.01 | 1.76 | 2.02 |
| 65 | 6.74 | F 85% | 0.06 | 1.52 | 0.52 | 0.70 |
| 66 | 7.12 | F 91% | 1.98 | 0.31 | 1.72 | 1.34 |
| 67 | 7.35 | F 92% | 1.61 | 0.46 | 1.36 | 1.14 |
| 68 | 7.43 | F 80% | 1.50 | 0.70 | 2.07 | 1.42 |
| 69 | 7.53 | F 92% | −0.02 | 0.68 | −0.08 | 0.19 |
| 70 | 7.55 | F 92% | 0.01 | 0.64 | −0.07 | 0.19 |
| 71 | 7.56 | F 91% | 2.05 | 1.78 | 3.00 | 2.28 |
| 72 | 7.56 | F 95% | 2.05 | 1.78 | 3.00 | 2.28 |
| 73 | 8.01 | F 97% | 1.72 | 1.45 | 1.38 | 1.52 |
| 74 | 8.01 | F 93% | 1.72 | 1.45 | 1.38 | 1.52 |
| 75 | 8.12 | F 91% | 0.18 | 1.87 | 0.84 | 0.96 |
| 76 | 8.24 | F 98% | 1.72 | 0.83 | 2.57 | 1.71 |
| 77 | 8.64 | F 86% | 0.76 | 1.07 | 0.43 | 0.75 |
| 78 | 8.69 | F 85% | 0.90 | 1.14 | 0.56 | 0.87 |
| 79 | 8.91 | F 95% | 0.49 | 1.45 | 0.80 | 0.92 |
| 80 | 8.96 | F 95% | 2.38 | 0.70 | 1.63 | 1.57 |
| 81 | 9.02 | F 99% | 0.20 | 0.94 | 0.66 | 0.60 |
| 82 | 9.07 | F 97% | 2.45 | 1.67 | 0.96 | 1.69 |
| 83 | 9.11 | F 98% | 1.18 | 0.79 | 2.27 | 1.41 |
| 84 | 9.15 | F 94% | 2.39 | 1.46 | 1.00 | 1.62 |
| 85 | 9.30 | F 98% | 1.84 | 0.95 | 1.41 | 1.40 |
| 86 | 9.53 | F 91% | 0.67 | 0.43 | 0.70 | 0.60 |
| 87 | 9.54 | F 98% | 0.92 | 1.02 | 1.26 | 1.07 |
| 88 | 9.54 | F 93% | 0.92 | 1.02 | 1.26 | 1.07 |
| 89 | 9.91 | F 95% | 1.50 | 1.02 | 1.01 | 1.18 |
| 90 | 9.91 | F 96% | 1.50 | 1.02 | 1.01 | 1.18 |
| 91 | 10.05 | F 97% | 1.94 | 0.22 | 1.51 | 1.22 |
| 92 | 10.11 | F 98% | 0.85 | 1.25 | 1.04 | 1.05 |
| 93 | 10.34 | F 100% | 0.77 | 1.02 | 0.72 | 0.84 |
| 94 | 10.57 | F 96% | 1.81 | 0.39 | 0.54 | 0.91 |
| 95 | 10.68 | F 98% | 1.10 | 2.66 | 1.03 | 1.60 |
| 96 | 10.77 | F 98% | 1.10 | 2.91 | 1.16 | 1.72 |
| 97 | 10.88 | F 94% | 1.37 | 1.15 | 1.91 | 1.48 |
| 98 | 10.90 | F 96% | 1.43 | 1.10 | 1.39 | 1.31 |
| 99 | 11.09 | F 99% | 0.93 | 1.02 | 1.10 | 1.02 |
| 100 | 11.11 | F 99% | 0.75 | 1.34 | 0.84 | 0.98 |
| 101 | 11.80 | F 99% | 0.97 | 2.30 | 1.23 | 1.50 |
| 102 | 12.11 | F 94% | 0.98 | 0.14 | 1.23 | 0.78 |
| 103 | 12.22 | F 97% | 1.10 | 0.42 | 1.35 | 0.96 |
| 104 | 12.39 | F 97% | 1.20 | 2.26 | 1.17 | 1.54 |
| 105 | 12.95 | F 97% | 1.04 | 1.83 | 1.05 | 1.31 |
| 106 | 13.00 | F 97% | 1.11 | 1.82 | 1.08 | 1.34 |
| 107 | 13.28 | F 98% | 1.14 | 2.78 | 0.82 | 1.58 |
| 108 | 13.44 | F 97% | 0.81 | 2.32 | 0.77 | 1.30 |
| 109 | 13.66 | F 99% | 1.00 | 2.88 | 0.72 | 1.53 |
| 110 | 15.52 | F 99% | 0.64 | 2.23 | 0.55 | 1.14 |
| 111 | 15.66 | F 98% | 0.47 | 1.76 | 0.49 | 0.91 |
| 112 | 15.79 | F 99% | 0.73 | 1.82 | 0.69 | 1.08 |
| 113 | 16.41 | F 82% | −0.12 | 0.96 | −0.10 | 0.25 |
| 114 | 16.41 | F 82% | −0.12 | 0.96 | −0.10 | 0.25 |
| 115 | 16.46 | F 99% | −0.12 | 1.47 | −0.15 | 0.40 |
| 116 | 16.48 | F 100% | −0.13 | 1.45 | −0.16 | 0.39 |
| 117 | 17.88 | F 99% | −0.03 | −0.09 | 0.15 | 0.01 |
| 118 | 17.92 | F 100% | −0.08 | −0.06 | 0.16 | 0.01 |
| 119 | 18.54 | F 85% | 0.17 | 0.05 | 0.37 | 0.20 |
| 120 | 18.66 | F 85% | 0.18 | 0.05 | 0.36 | 0.20 |

Over the whole mesh, with the branches numbered by frequency at each wave vector:

| Branch | Range (THz) | Mean γ | Its standard deviation | Heat capacity at 300 K (k) | Mostly |
| --- | --- | --- | --- | --- | --- |
| 1 | 0.34i to 0.95 | 5.69 | 21.79 | 0.953 | Au 95% |
| 2 | 0.27 to 1.02 | 0.96 | 1.69 | 0.998 | Au 92% |
| 3 | 0.48 to 1.21 | 0.06 | 1.71 | 0.998 | Au 89% |
| 4 | 0.63 to 1.30 | −0.07 | 1.45 | 0.997 | Au 89% |
| 5 | 0.75 to 1.63 | 1.11 | 0.98 | 0.997 | Au 84% |
| 6 | 1.13 to 1.79 | 1.49 | 1.08 | 0.995 | Au 83% |
| 7 | 1.19 to 1.84 | 1.90 | 1.01 | 0.995 | Au 73% |
| 8 | 1.26 to 1.87 | 2.14 | 0.51 | 0.994 | Au 66% |
| 9 | 1.38 to 2.00 | 2.01 | 0.73 | 0.993 | Au 70% |
| 10 | 1.55 to 2.01 | 1.99 | 0.78 | 0.993 | Au 72% |
| 11 | 1.63 to 2.16 | 2.29 | 0.99 | 0.992 | Au 74% |
| 12 | 1.80 to 2.21 | 2.13 | 0.45 | 0.991 | Au 73% |
| 13 | 1.85 to 2.42 | 1.73 | 0.37 | 0.990 | Au 62% |
| 14 | 1.92 to 2.42 | 1.84 | 0.66 | 0.990 | Au 64% |
| 15 | 2.03 to 2.66 | 1.70 | 0.39 | 0.989 | Au 64% |
| 16 | 2.22 to 2.70 | 1.52 | 0.51 | 0.988 | Au 61% |
| 17 | 2.31 to 2.76 | 1.52 | 0.45 | 0.987 | Au 46% |
| 18 | 2.37 to 2.82 | 1.52 | 0.43 | 0.986 | Au 38% |
| 19 | 2.45 to 2.98 | 1.36 | 0.37 | 0.985 | Au 40% |
| 20 | 2.55 to 3.03 | 1.33 | 0.39 | 0.984 | Au 44% |
| 21 | 2.58 to 3.05 | 1.23 | 0.26 | 0.983 | Au 38% |
| 22 | 2.64 to 3.07 | 1.29 | 0.26 | 0.983 | Au 42% |
| 23 | 2.68 to 3.19 | 1.46 | 0.33 | 0.982 | Au 46% |
| 24 | 2.77 to 3.22 | 1.52 | 0.28 | 0.981 | Au 51% |
| 25 | 2.81 to 3.29 | 1.44 | 0.38 | 0.980 | Dy 44% |
| 26 | 2.84 to 3.35 | 1.51 | 0.40 | 0.979 | Dy 48% |
| 27 | 2.91 to 3.48 | 1.90 | 0.60 | 0.978 | Au 53% |
| 28 | 2.98 to 3.53 | 1.50 | 0.45 | 0.977 | Dy 51% |
| 29 | 3.12 to 3.61 | 1.71 | 0.63 | 0.976 | Dy 45% |
| 30 | 3.27 to 3.67 | 1.33 | 0.52 | 0.974 | Dy 49% |
| 31 | 3.45 to 3.83 | 1.44 | 0.89 | 0.972 | Dy 38% |
| 32 | 3.59 to 3.85 | 1.42 | 0.73 | 0.971 | Dy 41% |
| 33 | 3.71 to 4.00 | 1.69 | 0.84 | 0.970 | Au 38% |
| 34 | 3.75 to 4.05 | 1.34 | 0.67 | 0.968 | Dy 38% |
| 35 | 3.89 to 4.12 | 1.36 | 0.46 | 0.966 | Dy 41% |
| 36 | 3.94 to 4.22 | 1.38 | 0.41 | 0.965 | Dy 46% |
| 37 | 4.05 to 4.37 | 1.15 | 0.59 | 0.963 | Dy 43% |
| 38 | 4.17 to 4.41 | 1.33 | 0.56 | 0.962 | Dy 37% |
| 39 | 4.23 to 4.55 | 1.24 | 0.52 | 0.960 | F 43% |
| 40 | 4.31 to 4.58 | 0.83 | 0.54 | 0.958 | F 58% |
| 41 | 4.43 to 4.76 | 1.25 | 0.54 | 0.956 | F 46% |
| 42 | 4.49 to 4.84 | 1.18 | 0.62 | 0.954 | F 47% |
| 43 | 4.70 to 4.97 | 1.09 | 0.53 | 0.952 | F 60% |
| 44 | 4.75 to 5.04 | 0.94 | 0.65 | 0.950 | F 58% |
| 45 | 4.92 to 5.11 | 0.71 | 0.40 | 0.948 | F 58% |
| 46 | 4.99 to 5.17 | 0.79 | 0.55 | 0.947 | F 63% |
| 47 | 5.11 to 5.28 | 1.07 | 0.59 | 0.945 | F 55% |
| 48 | 5.15 to 5.42 | 1.11 | 0.57 | 0.943 | F 55% |
| 49 | 5.25 to 5.54 | 1.22 | 0.66 | 0.941 | F 61% |
| 50 | 5.29 to 5.66 | 1.39 | 0.57 | 0.938 | F 58% |
| 51 | 5.39 to 5.68 | 0.94 | 0.36 | 0.937 | F 66% |
| 52 | 5.42 to 5.73 | 1.07 | 0.47 | 0.936 | F 58% |
| 53 | 5.55 to 5.81 | 0.76 | 0.39 | 0.934 | F 65% |
| 54 | 5.62 to 5.86 | 0.98 | 0.44 | 0.933 | F 58% |
| 55 | 5.81 to 5.98 | 0.95 | 0.26 | 0.929 | F 65% |
| 56 | 5.90 to 6.11 | 1.00 | 0.25 | 0.928 | F 64% |
| 57 | 6.00 to 6.23 | 1.04 | 0.27 | 0.923 | F 79% |
| 58 | 6.10 to 6.37 | 0.88 | 0.13 | 0.922 | F 75% |
| 59 | 6.23 to 6.57 | 1.02 | 0.37 | 0.916 | F 84% |
| 60 | 6.26 to 6.59 | 1.02 | 0.36 | 0.915 | F 82% |
| 61 | 6.56 to 6.95 | 0.99 | 0.25 | 0.909 | F 88% |
| 62 | 6.61 to 6.98 | 1.02 | 0.27 | 0.908 | F 90% |
| 63 | 6.68 to 7.06 | 1.04 | 0.16 | 0.904 | F 89% |
| 64 | 6.75 to 7.18 | 1.08 | 0.32 | 0.902 | F 92% |
| 65 | 6.75 to 7.31 | 1.15 | 0.33 | 0.897 | F 92% |
| 66 | 7.11 to 7.38 | 1.05 | 0.40 | 0.895 | F 92% |
| 67 | 7.32 to 7.49 | 0.99 | 0.33 | 0.891 | F 91% |
| 68 | 7.34 to 7.55 | 0.99 | 0.34 | 0.890 | F 92% |
| 69 | 7.43 to 7.64 | 0.93 | 0.36 | 0.888 | F 92% |
| 70 | 7.43 to 7.67 | 1.05 | 0.31 | 0.887 | F 92% |
| 71 | 7.56 to 7.81 | 1.36 | 0.56 | 0.884 | F 92% |
| 72 | 7.58 to 7.86 | 1.39 | 0.50 | 0.882 | F 92% |
| 73 | 7.75 to 8.00 | 1.36 | 0.37 | 0.878 | F 92% |
| 74 | 7.77 to 8.01 | 1.49 | 0.49 | 0.877 | F 91% |
| 75 | 7.86 to 8.28 | 1.24 | 0.33 | 0.872 | F 92% |
| 76 | 7.86 to 8.31 | 1.36 | 0.32 | 0.871 | F 93% |
| 77 | 8.16 to 8.64 | 1.24 | 0.26 | 0.864 | F 93% |
| 78 | 8.20 to 8.68 | 1.12 | 0.19 | 0.863 | F 93% |
| 79 | 8.26 to 8.89 | 1.21 | 0.19 | 0.860 | F 94% |
| 80 | 8.35 to 8.92 | 1.12 | 0.22 | 0.858 | F 94% |
| 81 | 8.48 to 9.00 | 1.23 | 0.19 | 0.855 | F 95% |
| 82 | 8.54 to 9.05 | 1.50 | 0.17 | 0.850 | F 95% |
| 83 | 8.72 to 9.09 | 1.76 | 0.36 | 0.847 | F 96% |
| 84 | 8.75 to 9.10 | 1.63 | 0.43 | 0.846 | F 95% |
| 85 | 9.18 to 9.47 | 1.42 | 0.12 | 0.833 | F 97% |
| 86 | 9.23 to 9.60 | 1.38 | 0.17 | 0.830 | F 96% |
| 87 | 9.54 to 9.86 | 1.12 | 0.19 | 0.823 | F 95% |
| 88 | 9.58 to 9.89 | 1.15 | 0.17 | 0.822 | F 96% |
| 89 | 9.68 to 9.97 | 1.13 | 0.16 | 0.816 | F 95% |
| 90 | 9.69 to 10.09 | 1.18 | 0.11 | 0.815 | F 95% |
| 91 | 10.07 to 10.28 | 1.16 | 0.18 | 0.805 | F 96% |
| 92 | 10.11 to 10.32 | 1.13 | 0.16 | 0.803 | F 97% |
| 93 | 10.33 to 10.49 | 1.06 | 0.14 | 0.797 | F 97% |
| 94 | 10.36 to 10.60 | 1.00 | 0.11 | 0.795 | F 97% |
| 95 | 10.51 to 10.71 | 1.03 | 0.17 | 0.791 | F 97% |
| 96 | 10.53 to 10.83 | 1.12 | 0.22 | 0.788 | F 95% |
| 97 | 10.74 to 11.06 | 1.15 | 0.17 | 0.781 | F 98% |
| 98 | 10.76 to 11.10 | 1.10 | 0.16 | 0.780 | F 98% |
| 99 | 11.08 to 11.35 | 1.08 | 0.09 | 0.769 | F 98% |
| 100 | 11.10 to 11.47 | 1.08 | 0.10 | 0.767 | F 98% |
| 101 | 11.65 to 12.53 | 1.39 | 0.16 | 0.744 | F 98% |
| 102 | 11.67 to 12.56 | 1.36 | 0.18 | 0.738 | F 98% |
| 103 | 11.96 to 13.12 | 1.36 | 0.11 | 0.724 | F 98% |
| 104 | 12.44 to 13.13 | 1.45 | 0.05 | 0.712 | F 98% |
| 105 | 12.79 to 13.56 | 1.40 | 0.06 | 0.700 | F 98% |
| 106 | 12.83 to 13.59 | 1.39 | 0.05 | 0.697 | F 97% |
| 107 | 13.32 to 14.66 | 1.33 | 0.13 | 0.667 | F 97% |
| 108 | 13.40 to 14.81 | 1.28 | 0.07 | 0.661 | F 97% |
| 109 | 13.73 to 15.09 | 1.24 | 0.07 | 0.646 | F 97% |
| 110 | 14.55 to 15.53 | 1.17 | 0.04 | 0.627 | F 98% |
| 111 | 14.89 to 15.66 | 1.09 | 0.07 | 0.622 | F 97% |
| 112 | 14.95 to 15.78 | 1.15 | 0.05 | 0.619 | F 98% |
| 113 | 15.77 to 16.33 | 0.16 | 0.07 | 0.594 | F 97% |
| 114 | 15.77 to 16.33 | 0.16 | 0.07 | 0.594 | F 97% |
| 115 | 16.46 to 17.43 | 0.35 | 0.02 | 0.560 | F 86% |
| 116 | 16.47 to 17.43 | 0.35 | 0.02 | 0.560 | F 86% |
| 117 | 17.87 to 18.15 | 0.05 | 0.03 | 0.522 | F 99% |
| 118 | 17.92 to 18.16 | 0.04 | 0.03 | 0.522 | F 99% |
| 119 | 18.51 to 18.63 | 0.19 | 0.01 | 0.503 | F 85% |
| 120 | 18.52 to 18.71 | 0.20 | 0.01 | 0.501 | F 85% |

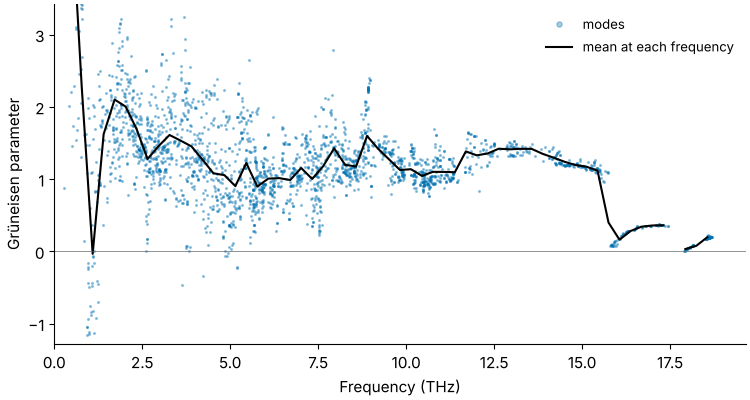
The volume Grüneisen parameters of 2,500 modes of S1 picked at random from the mesh, of which 28 lie outside the plot. A positive one softens as the crystal swells. Modes with a negative one hold 2.0% of the heat capacity at 300 K.

### Expansion to first order

Warming at a fixed cell builds up a thermal pressure, positive in compression, whose slope with temperature is Σ c·γᵢ/V over the modes, where c is a mode's heat capacity. Letting the cell yield turns that into α = S·Σ c·γ/V. At 300 K, Cv = 2.6099 k per atom and V = 13.607 Å³ per atom, so Cv/V = 2.6482 MPa/K.

| Direction | γ, weighted by heat capacity | Thermal pressure's slope (MPa/K) | α (10⁻⁶/K) |
| --- | --- | --- | --- |
| xx | 1.196 | 3.167 | 11.51 |
| yy | 1.371 | 3.630 | 11.93 |
| zz | 1.233 | 3.266 | 13.41 |
| yz | 0.000 | 0.000 | 0.00 |
| xz | 0.000 | 0.000 | 0.00 |
| xy | 0.000 | 0.000 | 0.00 |

The first three add up to a volume coefficient of 36.9×10⁻⁶/K, and the shears are engineering strains. The tensor's principal values are 11.5, 11.9, 13.4×10⁻⁶/K. Zero-point motion alone swells the static cell by 0.62% in volume. The heat capacity at constant pressure adds T·V·α·C·α, which is 0.0365 k per atom at 300 K.

| T (K) | γ = αBV/Cv | α along a (10⁻⁶/K) | along b | along c | α volume | Volume over the static one (%) | Cp (J/(K mol of atoms)) |
| --- | --- | --- | --- | --- | --- | --- | --- |
| 30 | 1.606 | −0.59 | 4.30 | 2.16 | 5.90 | 0.626 | 2.718 |
| 40 | 1.551 | 0.84 | 4.93 | 3.04 | 8.84 | 0.633 | 4.212 |
| 50 | 1.503 | 2.13 | 5.44 | 3.99 | 11.58 | 0.643 | 5.696 |
| 75 | 1.419 | 4.66 | 6.49 | 6.36 | 17.53 | 0.680 | 9.148 |
| 100 | 1.371 | 6.53 | 7.45 | 8.34 | 22.34 | 0.730 | 12.079 |
| 125 | 1.340 | 7.92 | 8.35 | 9.82 | 26.12 | 0.791 | 14.461 |
| 150 | 1.318 | 8.95 | 9.16 | 10.89 | 29.03 | 0.860 | 16.364 |
| 200 | 1.288 | 10.29 | 10.45 | 12.22 | 32.98 | 1.016 | 19.083 |
| 250 | 1.268 | 11.05 | 11.33 | 12.95 | 35.36 | 1.187 | 20.834 |
| 300 | 1.255 | 11.51 | 11.93 | 13.39 | 36.86 | 1.368 | 22.003 |
| 350 | 1.246 | 11.81 | 12.35 | 13.67 | 37.85 | 1.555 | 22.818 |
| 400 | 1.240 | 12.01 | 12.64 | 13.86 | 38.53 | 1.746 | 23.409 |
| 450 | 1.235 | 12.15 | 12.86 | 13.99 | 39.02 | 1.940 | 23.855 |
| 500 | 1.232 | 12.25 | 13.02 | 14.08 | 39.38 | 2.136 | 24.203 |
| 600 | 1.227 | 12.39 | 13.24 | 14.21 | 39.86 | 2.532 | 24.716 |
| 700 | 1.224 | 12.47 | 13.38 | 14.29 | 40.16 | 2.932 | 25.085 |
| 800 | 1.222 | 12.52 | 13.47 | 14.34 | 40.35 | 3.335 | 25.372 |
| 900 | 1.221 | 12.56 | 13.53 | 14.38 | 40.49 | 3.739 | 25.611 |
| 1000 | 1.220 | 12.59 | 13.58 | 14.40 | 40.59 | 4.145 | 25.819 |

Under 30 K the mesh is too coarse for the few modes that count.

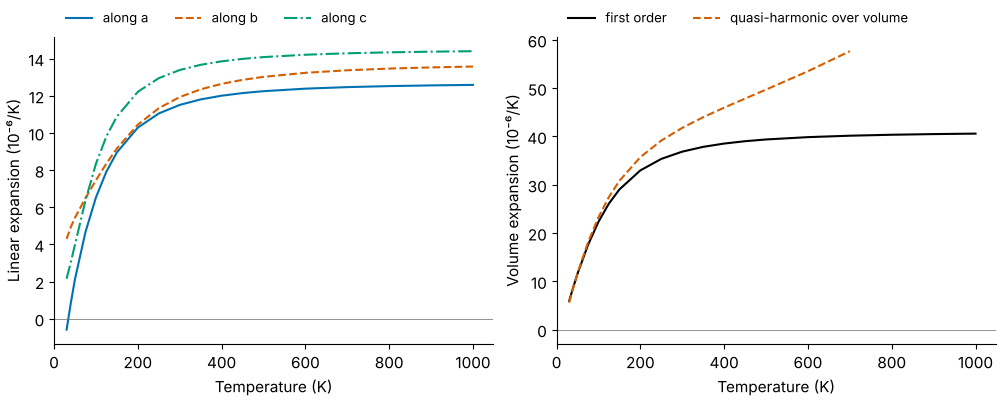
The coefficients of thermal expansion of S1, along the conventional cell's axes to first order (left) and of its volume (right). The quasi-harmonic curve ends where its least free energy leaves the volumes in the fit, or at 1,000 K.

### The quasi-harmonic approximation over volume

At each of these volumes the cell's shape and the atoms were relaxed in the static potential, and the phonons were calculated again. Energies are in meV per atom, the static one being measured from the static minimum.

| Change (%) | Volume (Å³/atom) | Static energy | Static pressure (GPa) | Lowest mode (THz) | Mean (THz) | Phonons' free energy at 0 K | 300 K | 600 K | 900 K | In the fit |
| --- | --- | --- | --- | --- | --- | --- | --- | --- | --- | --- |
| −3.5 | 13.130 | 5.09 | 3.561 | 0.67i | 7.569 | 46.96 | 3.67 | −109.43 | −261.07 | no |
| −2.0 | 13.335 | 1.60 | 1.932 | 0.51i | 7.447 | 46.20 | 2.14 | −112.27 | −265.30 | yes |
| −1.0 | 13.471 | 0.39 | 0.934 | 0.40i | 7.370 | 45.72 | 1.20 | −113.99 | −267.83 | yes |
| 0.0 | 13.607 | 0.00 | 0.000 | 0.34i | 7.294 | 45.25 | 0.15 | −115.94 | −270.73 | yes |
| 1.0 | 13.743 | 0.37 | −0.870 | 0.49i | 7.218 | 44.78 | −0.88 | −117.85 | −273.53 | yes |
| 2.0 | 13.879 | 1.46 | −1.678 | 0.53i | 7.144 | 44.32 | −1.96 | −119.84 | −276.46 | yes |
| 3.5 | 14.083 | 4.31 | −2.776 | 0.30i | 7.039 | 43.67 | −3.50 | −122.76 | −280.81 | yes |
| 5.0 | 14.287 | 8.48 | −3.748 | 0.74i | 6.933 | 43.01 | −5.15 | −125.75 | −285.13 | no |
| 7.0 | 14.559 | 15.81 | −4.841 | 0.50i | 6.808 | 42.24 | −7.35 | −129.98 | −291.46 | no |
| 9.5 | 14.899 | 27.01 | −5.415 | 1.17i | 6.707 | 41.65 | −8.01 | −130.18 | −290.82 | no |

Modes that are imaginary or under 0.1 THz are left out of the sums, and take their entropy with them. So the fit uses the longest run of volumes round the static one in which a real lowest mode keeps a third of its frequency, the share that is left out changes by under 0.05%, the cell relaxed, and the results lie on smooth curves.

The static energy is fitted by a third-order Birch–Murnaghan curve, which gives the calculated pressures within 0.01 GPa, and the phonons' free energy by a parabola, which misses it at 300 K by at most 0.037 meV per atom. Their sum F is least at the equilibrium volume. There B = V·∂²F/∂V², α = (∂s/∂V)/B with s the entropy, and Cp = Cv + T·V·B·α².

| T (K) | Volume (Å³/atom) | B (GPa) | α volume (10⁻⁶/K) | The same to first order | Cp (J/(K mol of atoms)) |
| --- | --- | --- | --- | --- | --- |
| 0 | 13.6909 | 87.8 | 0.0 | 0.0 | 0.000 |
| 50 | 13.6941 | 87.5 | 11.7 | 11.6 | 5.758 |
| 75 | 13.6992 | 87.1 | 18.1 | 17.5 | 9.228 |
| 100 | 13.7063 | 86.5 | 23.3 | 22.3 | 12.171 |
| 125 | 13.7151 | 85.9 | 27.5 | 26.1 | 14.560 |
| 150 | 13.7250 | 85.2 | 30.8 | 29.0 | 16.465 |
| 200 | 13.7480 | 83.8 | 35.7 | 33.0 | 19.187 |
| 250 | 13.7738 | 82.2 | 39.2 | 35.4 | 20.943 |
| 300 | 13.8017 | 80.6 | 41.8 | 36.9 | 22.123 |
| 350 | 13.8314 | 79.0 | 44.0 | 37.8 | 22.955 |
| 400 | 13.8625 | 77.4 | 46.0 | 38.5 | 23.571 |
| 450 | 13.8950 | 75.7 | 47.8 | 39.0 | 24.050 |
| 500 | 13.9291 | 73.9 | 49.7 | 39.4 | 24.441 |
| 600 | 14.0011 | 70.4 | 53.5 | 39.9 | 25.068 |
| 700 | 14.0789 | 66.7 | 57.7 | 40.2 | 25.598 |

By 800 K the least free energy has left the volumes in the fit, and no value is given.

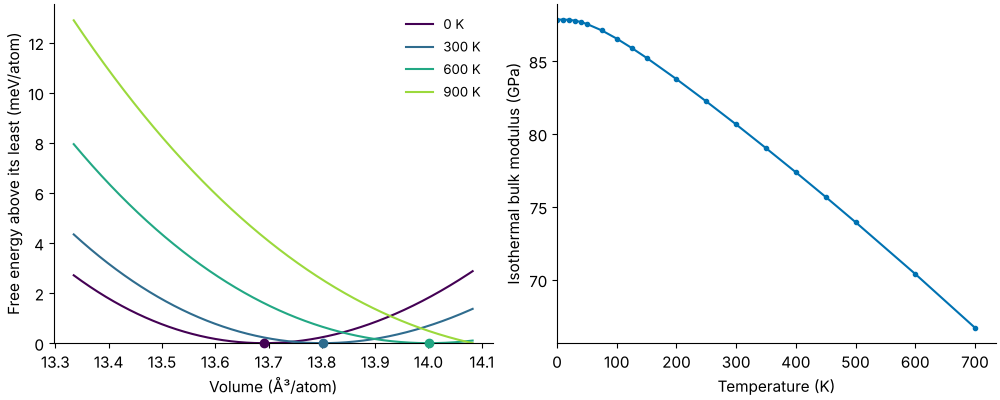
The fitted quasi-harmonic free energy of S1 against volume, each curve measured from its own lowest value, with a dot on each minimum that lies inside the range (left). The bulk modulus is the curvature at the minimum (right).

### Error bars

The first-order calculation was repeated with a supercell of 1320 atoms, a mesh of 10×6×2 and strains of ±1.0%. Its lowest mode is 0.22i THz. At 300 K the two runs give the following.

| Run | α along a (10⁻⁶/K) | along b | along c | α volume | γ = αBV/Cv | Static B (GPa) | Cp (J/(K mol of atoms)) | Entropy (J/(K mol of atoms)) |
| --- | --- | --- | --- | --- | --- | --- | --- | --- |
| Main | 11.51 | 11.93 | 13.39 | 36.86 | 1.25 | 90.17 | 22.00 | 28.55 |
| Repeated | 12.87 | 10.56 | 12.55 | 35.97 | 1.22 | 90.13 | 21.98 | 28.53 |

The fit over volume was repeated without an outer volume.

| Fit | B (GPa) | α volume (10⁻⁶/K) |
| --- | --- | --- |
| All volumes | 80.64 | 41.78 |
| Without the smallest | 82.59 | 40.93 |
| Without the largest | 77.93 | 44.49 |

The potential was tested against r²SCAN+rVV10 in a cell of 40 atoms of S1, at rest and with every atom moved at random by about 0.06 Å along each axis, one way and then the opposite way. The part of the forces that changes sign is harmonic, and the part that keeps its sign is anharmonic.

| Part | DFT's rms force (eV/Å) | The potential's over DFT's, by least squares | Rms miss |
| --- | --- | --- | --- |
| Harmonic | 1.2453 | 0.97 | 7% |
| Anharmonic | 0.3089 | 0.95 | 16% |

Scaling each set of constants to match DFT gives a further row. The expansion goes as the cubic constants over the square of the harmonic ones, γ as their plain ratio, B as the harmonic ones, and the entropy as −1.5R times their logarithm.

| Value | Source | Arithmetic | Change |
| --- | --- | --- | --- |
| Volume expansion, first order (10⁻⁶/K) | supercell, mesh and strain | 35.97 − 36.86 | −0.89 |
| Volume expansion, first order (10⁻⁶/K) | the two theories | 41.78 − 36.86 | 4.92 |
| Volume expansion, first order (10⁻⁶/K) | the overall force ratio to DFT | 36.86 × (0.97²/0.95 − 1) | −0.35 |
| Volume expansion, quasi-harmonic over volume (10⁻⁶/K) | the two theories | 36.86 − 41.78 | −4.92 |
| Volume expansion, quasi-harmonic over volume (10⁻⁶/K) | the fit's range | 44.49 − 41.78 | 2.71 |
| Volume expansion, quasi-harmonic over volume (10⁻⁶/K) | the overall force ratio to DFT | 41.78 × (0.97²/0.95 − 1) | −0.40 |
| Grüneisen parameter, αBV/Cv | supercell, mesh and strain | 1.22 − 1.25 | −0.03 |
| Grüneisen parameter, αBV/Cv | the two theories | 4.92 × 0.0340, which is BV/Cv in 10⁶ K | 0.17 |
| Grüneisen parameter, αBV/Cv | the overall force ratio to DFT | 1.25 × (0.97/0.95 − 1) | 0.03 |
| Cp (J/(K mol of atoms)) | supercell, mesh and strain | 21.98 − 22.00 | −0.02 |
| Cp (J/(K mol of atoms)) | the expansion's bar | 2 × 5.01/36.86 × 0.30, which is Cp − Cv | 0.08 |
| Vibrational entropy (J/(K mol of atoms)) | supercell, mesh and strain | 28.53 − 28.55 | −0.02 |
| Vibrational entropy (J/(K mol of atoms)) | the overall force ratio to DFT | 1.5R × ln 0.97 | −0.38 |
| Static bulk modulus (GPa) | supercell, mesh and strain | 90.13 − 90.17 | −0.04 |
| Static bulk modulus (GPa) | the overall force ratio to DFT | 90.17 × (1/0.97 − 1) | 2.79 |
| Bulk modulus, quasi-harmonic over volume (GPa) | the fit's range | 77.93 − 80.64 | −2.71 |
| Bulk modulus, quasi-harmonic over volume (GPa) | the overall force ratio to DFT | 80.64 × (1/0.97 − 1) | 2.49 |

A value's bar is the root of the sum of the squares of its changes, and at least one in the last place that is printed.

## The polymorph's values

| At 300 K | Value | Error bar | The bar covers |
| --- | --- | --- | --- |
| Volume expansion, first order (10⁻⁶/K) | 36.9 | ±5.0 | supercell, mesh and strain; the two theories; the overall force ratio to DFT |
| Volume expansion, quasi-harmonic over volume (10⁻⁶/K) | 41.8 | ±5.6 | the two theories; the fit's range; the overall force ratio to DFT |
| Grüneisen parameter, αBV/Cv | 1.25 | ±0.18 | supercell, mesh and strain; the two theories; the overall force ratio to DFT |
| Cp (J/(K mol of atoms)) | 22.00 | ±0.08 | supercell, mesh and strain; the expansion's bar |
| Vibrational entropy (J/(K mol of atoms)) | 28.55 | ±0.38 | supercell, mesh and strain; the overall force ratio to DFT |
| Static bulk modulus (GPa) | 90.2 | ±2.8 | supercell, mesh and strain; the overall force ratio to DFT |
| Bulk modulus, quasi-harmonic over volume (GPa) | 80.6 | ±3.7 | the fit's range; the overall force ratio to DFT |
| Cp (J/(g K)) | 0.289 | ±0.001 | supercell, mesh and strain; the expansion's bar |
| Debye temperature of the hot limit, from the mean square frequency (K) | 532 | not calculated | nothing |

The linear expansion of S1 at 300 K, to first order and in 10⁻⁶/K, is:

| Run | Along a | Along b | Along c | Least principal value | Middle | Greatest |
| --- | --- | --- | --- | --- | --- | --- |
| Main | 11.5 | 11.9 | 13.4 | 11.5 | 11.9 | 13.4 |
| Repeated with other settings | 12.9 | 10.6 | 12.5 | 10.6 | 12.5 | 12.9 |

No bar covers anharmonicity beyond the quasi-harmonic level or the functional's error. The test against DFT enters only as overall ratios of the forces in a fixed cell, and strains nothing, so the potential's error can be far over these bars, most of all in the bulk modulus. The two runs' linear values differ by over half of their range, so the anisotropy isn't resolved. With the force constants interpolated between the supercell's own wave vectors, S1 has imaginary modes down to 0.43i THz, which are left out of any sum that meets them. At q = (1/2, 0, 1/2) in the conventional cell's reciprocal axes, interpolation gives 0.43i THz, and a supercell that holds that wave vector gives 0.45i THz. So the structure may distort when cold, and values that hang on the lowest modes are unsure. No separate long-range electric term is added to the phonons, so the splitting of longitudinal from transverse optical modes is missing at Γ and rough near it. Values above room temperature assume that the phase survives.
